# Isotope shifts of the vibrations: Er3Al4O4F13, polymorph S1

The nominal charges in Er3Al4O4F13 are Er +3, Al +3, O -2 and F -1.

The modes are from r²SCAN+rVV10, in our DFT code. The log of the vibrations tells of the 4f electrons.

Changing an isotope changes the masses and leaves the force constants alone, so the shifts show which atoms each line belongs to. The dynamical matrix was built again from the force constants that were calculated for the vibrations at Γ, with each of the elements below in turn given another mass, and modes were paired by the overlap of their eigenvectors. A star marks a pair whose squared overlap is under 0.7, where the new mass mixes neighbouring modes and the shift means little. The masses are physical constants.

| Element | Usual mass (amu) | Substituted mass (amu) |
| --- | --- | --- |
| O | 15.999 | 17.999 |

| cm⁻¹ | Symmetry | O's share (%), and shift with ¹⁸O (cm⁻¹) |
| --- | --- | --- |
| 68.4 | A | 2, -0.09 |
| 88.4 | A | 2, -0.13 |
| 95.9 | A | 2, -0.12 |
| 107.2 | A | 4, -0.29 |
| 116.5 | A | 9, -0.63 |
| 124.7 | A | 2, -0.19 |
| 133.1 | A | 5, -0.44 |
| 144.8 | A | 8, -0.73 |
| 150.0 | A | 6, -0.54 |
| 165.1 | A | 6, -0.62 |
| 173.4 | A | 3, -0.30 |
| 180.2 | A | 8, -0.95 |
| 183.4 | A | 10, -1.16 |
| 191.7 | A | 4, -0.51 |
| 199.7 | A | 11, -2.08* |
| 201.5 | A | 21, -2.00* |
| 217.5 | A | 7, -0.96 |
| 219.1 | A | 2, -0.28 |
| 221.8 | A | 10, -1.45 |
| 227.3 | A | 10, -1.44 |
| 235.8 | A | 11, -1.57 |
| 239.5 | A | 12, -1.62 |
| 251.9 | A | 8, -1.36 |
| 263.6 | A | 9, -1.61 |
| 276.1 | A | 5, -0.52* |
| 277.1 | A | 11, -2.52* |
| 289.9 | A | 10, -3.38* |
| 291.8 | A | 16, -1.58* |
| 296.9 | A | 24, -4.12 |
| 308.9 | A | 16, -2.61 |
| 312.9 | A | 8, -1.56 |
| 316.7 | A | 5, -0.81 |
| 324.6 | A | 28, -5.62 |
| 331.8 | A | 21, -4.45 |
| 337.1 | A | 17, -2.63 |
| 349.9 | A | 10, -2.27 |
| 355.9 | A | 12, -2.18 |
| 367.5 | A | 20, -4.90 |
| 373.7 | A | 6, -1.58 |
| 377.6 | A | 23, -3.87 |
| 386.4 | A | 10, -2.28 |
| 404.2 | A | 15, -3.91 |
| 409.8 | A | 12, -3.60 |
| 414.8 | A | 20, -4.14 |
| 424.3 | A | 18, -4.76 |
| 431.8 | A | 17, -4.36 |
| 433.4 | A | 17, -4.12 |
| 443.4 | A | 12, -2.88 |
| 455.3 | A | 12, -3.79 |
| 459.0 | A | 19, -4.09 |
| 469.3 | A | 10, -2.56 |
| 480.1 | A | 12, -3.77 |
| 492.6 | A | 22, -5.97 |
| 502.6 | A | 6, -1.96 |
| 507.5 | A | 8, -2.17 |
| 533.2 | A | 12, -3.73 |
| 553.1 | A | 26, -8.30 |
| 571.0 | A | 12, -5.41 |
| 579.8 | A | 33, -9.87 |
| 589.0 | A | 7, -2.28 |
| 627.0 | A | 15, -7.55 |
| 652.6 | A | 51, -15.91 |
| 656.0 | A | 31, -12.35 |
| 705.8 | A | 34, -13.03 |
| 726.0 | A | 56, -21.29 |
| 778.6 | A | 70, -30.77 |
| 807.5 | A | 78, -34.00 |
| 836.2 | A | 70, -32.85 |
| 866.2 | A | 76, -36.79 |

For a small change of mass, or a mode that the element dominates, and unless the mode mixes with a near one of its own symmetry, a shift is close to ω[√(1 − s(1 − m/m′)) − 1], where m and m′ are the two masses and s is the element's share of the kinetic energy. That is exact for a diatomic molecule, and for any mode to first order in the change of mass. For the mode at 866 cm⁻¹ (A) with ¹⁸O that is 866.2 × [√(1 − 0.758 × 0.1111) − 1] = -37.27 cm⁻¹, against -36.79 from the whole matrix. The shifts are harmonic, and leave out the change of volume and the disorder of a mixture of isotopes.

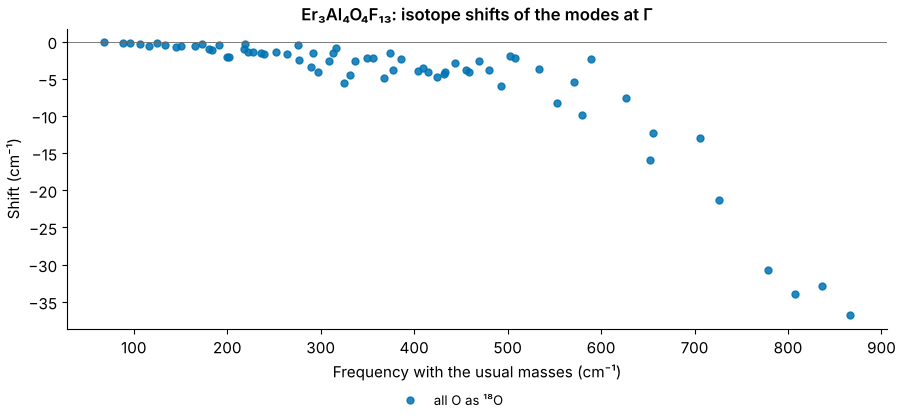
How far each real mode at Γ of polymorph S1 of Er3Al4O4F13 moves when all atoms of one element are given another isotope's mass.
